# Raman spectra of a single crystal: KLuBr4, polymorph S2

The nominal charges in KLuBr4 are K +1, Lu +3 and Br -1.

The modes are from r²SCAN+rVV10, and the response to a field from r²SCAN, in our DFT code.

A single crystal shows a mode's Raman tensor entry by entry. With the laser polarised along i and the analyser along j, a line's area goes as the square of the entry ij, summed over a degenerate mode's partners, times (ν₀ − ν)⁴ (n + 1)/ν, as in a powder. So turning the crystal sorts the lines by symmetry. The tensors are those calculated for the Raman spectrum, in the Cartesian axes of the relaxed cell, and are printed in its log.

The largest area is that of the mode at 159 cm⁻¹ (Ag) in the geometry xx, where the squared entry is 3.3803 Å⁴/amu. With that as 100, at 532 nm and 300 K, the areas are:

| cm⁻¹ | Symmetry | xx | yy | zz | yz | xz | xy |
| --- | --- | --- | --- | --- | --- | --- | --- |
| 22.8 | Bg | 0.0 | 0.0 | 0.0 | 0.1 | 0.0 | 1.7 |
| 28.6 | Ag | 14.9 | 29.9 | 0.0 | 0.0 | 13.4 | 0.0 |
| 36.5 | Ag | 11.4 | 5.7 | 0.1 | 0.0 | 2.3 | 0.0 |
| 39.9 | Bg | 0.0 | 0.0 | 0.0 | 16.8 | 0.0 | 5.2 |
| 42.2 | Ag | 0.1 | 13.1 | 7.4 | 0.0 | 19.7 | 0.0 |
| 52.7 | Bg | 0.0 | 0.0 | 0.0 | 6.3 | 0.0 | 4.7 |
| 53.9 | Ag | 1.5 | 19.9 | 8.6 | 0.0 | 0.6 | 0.0 |
| 57.6 | Bg | 0.0 | 0.0 | 0.0 | 0.8 | 0.0 | 0.5 |
| 58.1 | Ag | 0.5 | 0.7 | 18.0 | 0.0 | 0.2 | 0.0 |
| 60.5 | Bg | 0.0 | 0.0 | 0.0 | 5.4 | 0.0 | 0.3 |
| 64.1 | Ag | 37.2 | 6.0 | 0.6 | 0.0 | 0.4 | 0.0 |
| 65.2 | Bg | 0.0 | 0.0 | 0.0 | 9.8 | 0.0 | 0.0 |
| 73.6 | Bg | 0.0 | 0.0 | 0.0 | 3.8 | 0.0 | 3.5 |
| 75.0 | Ag | 51.3 | 19.1 | 4.5 | 0.0 | 13.2 | 0.0 |
| 79.1 | Bg | 0.0 | 0.0 | 0.0 | 0.1 | 0.0 | 2.7 |
| 79.3 | Ag | 2.7 | 5.7 | 8.5 | 0.0 | 0.1 | 0.0 |
| 84.1 | Bg | 0.0 | 0.0 | 0.0 | 0.6 | 0.0 | 1.4 |
| 86.9 | Ag | 2.2 | 1.9 | 0.7 | 0.0 | 0.5 | 0.0 |
| 91.9 | Ag | 0.5 | 5.3 | 2.1 | 0.0 | 0.3 | 0.0 |
| 93.8 | Bg | 0.0 | 0.0 | 0.0 | 0.3 | 0.0 | 1.0 |
| 100.0 | Bg | 0.0 | 0.0 | 0.0 | 0.1 | 0.0 | 0.8 |
| 107.6 | Ag | 13.7 | 1.7 | 45.7 | 0.0 | 5.9 | 0.0 |
| 113.7 | Ag | 0.1 | 1.3 | 0.2 | 0.0 | 0.8 | 0.0 |
| 125.6 | Bg | 0.0 | 0.0 | 0.0 | 0.6 | 0.0 | 0.7 |
| 131.4 | Ag | 0.1 | 1.5 | 0.5 | 0.0 | 0.5 | 0.0 |
| 132.9 | Bg | 0.0 | 0.0 | 0.0 | 1.5 | 0.0 | 1.0 |
| 138.4 | Ag | 1.2 | 1.7 | 3.4 | 0.0 | 2.3 | 0.0 |
| 141.7 | Bg | 0.0 | 0.0 | 0.0 | 0.9 | 0.0 | 5.1 |
| 158.7 | Ag | 100.0 | 1.0 | 8.4 | 0.0 | 1.2 | 0.0 |
| 158.8 | Bg | 0.0 | 0.0 | 0.0 | 0.4 | 0.0 | 0.6 |
| 171.8 | Bg | 0.0 | 0.0 | 0.0 | 2.0 | 0.0 | 0.0 |
| 172.5 | Ag | 0.1 | 1.2 | 7.1 | 0.0 | 6.9 | 0.0 |
| 180.2 | Ag | 1.6 | 2.9 | 8.9 | 0.0 | 2.4 | 0.0 |
| 181.9 | Bg | 0.0 | 0.0 | 0.0 | 7.2 | 0.0 | 3.7 |
| 193.7 | Ag | 17.6 | 22.1 | 53.5 | 0.0 | 0.0 | 0.0 |
| 196.9 | Bg | 0.0 | 0.0 | 0.0 | 2.7 | 0.0 | 0.7 |

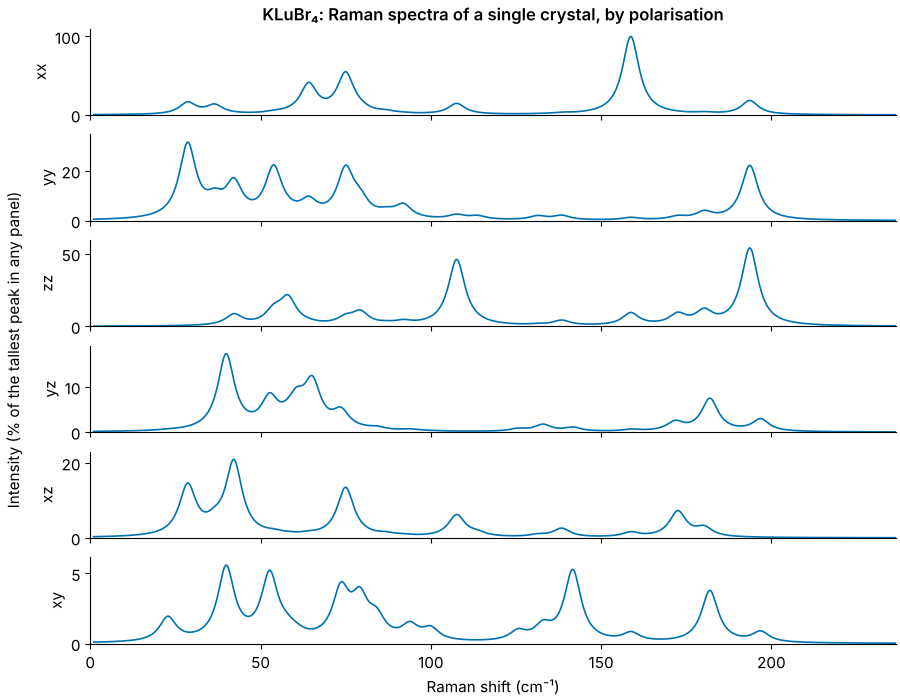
The Raman spectra of a single crystal of polymorph S2 of KLuBr4 at 532 nm and 300 K, with resonance left out. Each panel's two letters are the Cartesian axes along which the incoming and the scattered light are polarised, and each has its own scale. Lines are drawn 6 cm⁻¹ wide.
